# The statistical mechanics of Mg5Zn4O2F14

The nominal charges in Mg5Zn4O2F14 are Mg +2, Zn +2, O -2 and F -1. This works out the orderings within each of its polymorphs, which polymorph is lowest at each temperature, and whether it would split into other compounds. These energies come from a learned interatomic potential, not from DFT, and are for static structures at zero pressure. Heights are in meV per atom above the lowest state that the search found. A structure is given by its space group, its conventional cell in Å and degrees, and one atom of each site, with its Wyckoff position and fractional coordinates. Wave vectors and meshes refer to the primitive cell that was calculated, which isn't always the one printed. An atom's neighbours are those within 1.2 times the distance of its nearest, with each distance scaled by the two atoms' covalent radii, and any within the sum of those radii.

## Exchanges

The energy in eV to exchange two atoms and relax, from the cheapest to the dearest exchange tried:
In S1, in a cell of 50 atoms: O with F, 1.22 to 4.23; Mg with Zn, 0.17 to 1.12.
In S3, in a cell of 50 atoms: O with F, 0.99 to 3.85; Mg with Zn, 0.19 to 1.10.
In S46, in a cell of 50 atoms: O with F, 0.79 to 4.00; Mg with Zn, 0.18 to 1.17.

## Framework F1

Framework F1 was taken from state S1. In its cell of 50 atoms, Mg and Zn share sites, which gives 43758 arrangements. With the shared sites taken as alike it has space group Cm, and 2 symmetry operations map the cell on itself. 1548 distinct ones were relaxed. A lattice cluster expansion proposed most of them, by importance sampling, but every energy is the potential's own.

At 900 K, kT = 0.07756 eV. For F1, the 10 largest terms g exp(−ΔE/kT), with ΔE in eV for the cell of 50 atoms above its lowest ordering, and g the number of arrangements that an ordering stands for:
1 × exp(−0.0000/0.07756) = 1
2 × exp(−0.1749/0.07756) = 0.2097
2 × exp(−0.1749/0.07756) = 0.2096
2 × exp(−0.1921/0.07756) = 0.168
2 × exp(−0.1922/0.07756) = 0.1678
2 × exp(−0.2034/0.07756) = 0.1452
2 × exp(−0.2057/0.07756) = 0.141
2 × exp(−0.2060/0.07756) = 0.1405
2 × exp(−0.2062/0.07756) = 0.14
2 × exp(−0.2099/0.07756) = 0.1335
The other 1538 orderings add 2.398.
Z = 4.853, so F = −kT ln Z = -0.1225 eV for the cell, or -2.45 meV/atom. The mean ΔE is 0.2219 eV, so S = ln Z + ⟨ΔE⟩/kT = 1.580 + 2.861 = 4.441 k for the cell, against ln 43758 = 10.687 k for a random arrangement.

The lowest ordering of F1:
Cm; a 38.650, b 3.097, c 4.674, α 90.0, β 90.1, γ 90.0
Mg 2a 0.047 0.500 0.239
Mg 2a 0.430 0.000 0.239
Mg 2a 0.105 0.000 0.743
Mg 2a 0.488 0.500 0.739
Mg 2a 0.372 0.500 0.733
Zn 2a 0.165 0.500 0.237
Zn 2a 0.251 0.500 0.177
Zn 2a 0.302 0.000 0.741
Zn 2a 0.217 0.000 0.675
O 2a 0.257 0.000 0.938
O 2a 0.211 0.500 0.437
F 2a 0.286 0.500 0.479
F 2a 0.183 0.000 0.984
F 2a 0.126 0.500 0.946
F 2a 0.011 0.500 0.936
F 2a 0.466 0.000 0.541
F 2a 0.393 0.000 0.943
F 2a 0.143 0.000 0.454
F 2a 0.069 0.000 0.041
F 2a 0.452 0.500 0.040
F 2a 0.326 0.500 0.942
F 2a 0.349 0.000 0.543
F 2a 0.083 0.500 0.539
F 2a 0.024 0.000 0.437
F 2a 0.408 0.500 0.439
Mg has 6 F at 1.96–2.02 Å; Zn has 4 or 6 O/F at 1.92–2.07 Å.
Volume 11.19 Å³/atom. Energy 0.0 meV/atom.

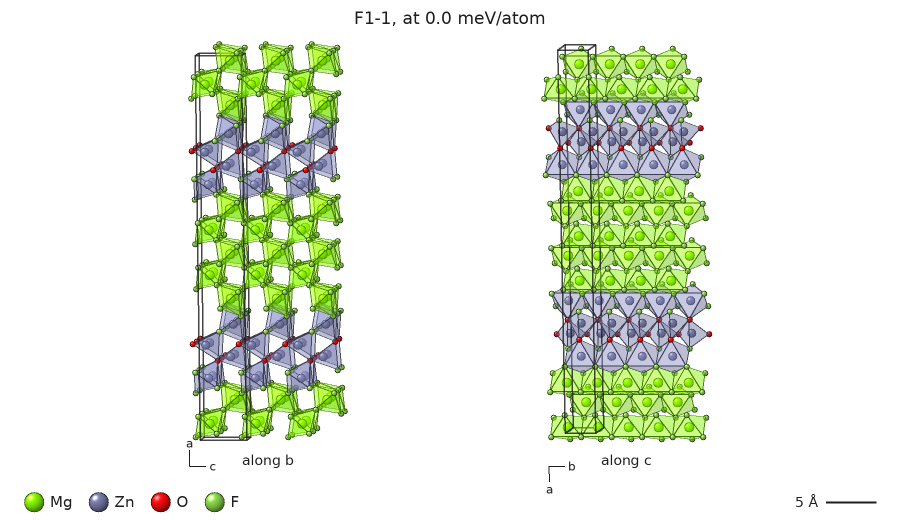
F1-1, at 0.0 meV/atom, seen along b (left) and along c (right), with its conventional cell outlined. Polyhedra are drawn round Mg and Zn.

The special quasirandom structure of F1, relaxed:
P1; a 5.610, b 5.614, c 19.474, α 92.4, β 92.7, γ 112.9
Mg 0.219 0.449 0.334
Mg 0.094 0.336 0.858
Mg 0.283 0.469 0.507
Mg 0.787 0.516 0.605
Mg 0.124 0.864 0.974
Mg 0.066 0.804 0.742
Mg 0.719 0.949 0.333
Mg 0.594 0.836 0.858
Mg 0.265 0.948 0.431
Mg 0.624 0.363 0.974
Zn 0.155 0.392 0.093
Zn 0.774 0.448 0.438
Zn 0.686 0.422 0.214
Zn 0.655 0.892 0.093
Zn 0.786 0.962 0.502
Zn 0.277 0.022 0.601
Zn 0.185 0.923 0.214
Zn 0.564 0.307 0.742
O 0.655 0.598 0.515
O 0.139 0.577 0.425
O 0.160 0.098 0.512
O 0.633 0.077 0.423
F 0.143 0.623 0.573
F 0.597 0.589 0.367
F 0.837 0.791 0.256
F 0.787 0.722 0.019
F 0.963 0.504 0.930
F 0.726 0.678 0.785
F 0.852 0.296 0.292
F 0.019 0.051 0.138
F 0.455 0.495 0.902
F 0.936 0.874 0.650
F 0.906 0.448 0.697
F 0.030 0.557 0.170
F 0.790 0.234 0.047
F 0.233 0.676 0.814
F 0.661 0.143 0.573
F 0.096 0.087 0.367
F 0.338 0.291 0.256
F 0.288 0.223 0.019
F 0.462 0.002 0.930
F 0.214 0.167 0.785
F 0.348 0.799 0.294
F 0.520 0.550 0.138
F 0.955 0.998 0.903
F 0.447 0.391 0.647
F 0.396 0.946 0.695
F 0.529 0.056 0.170
F 0.290 0.735 0.047
F 0.731 0.175 0.816
Mg has 4 or 6 O/F at 1.89–2.03 Å; Zn has 4 or 6 O/F at 1.92–2.11 Å.
Volume 11.27 Å³/atom. Energy +57.3 meV/atom.

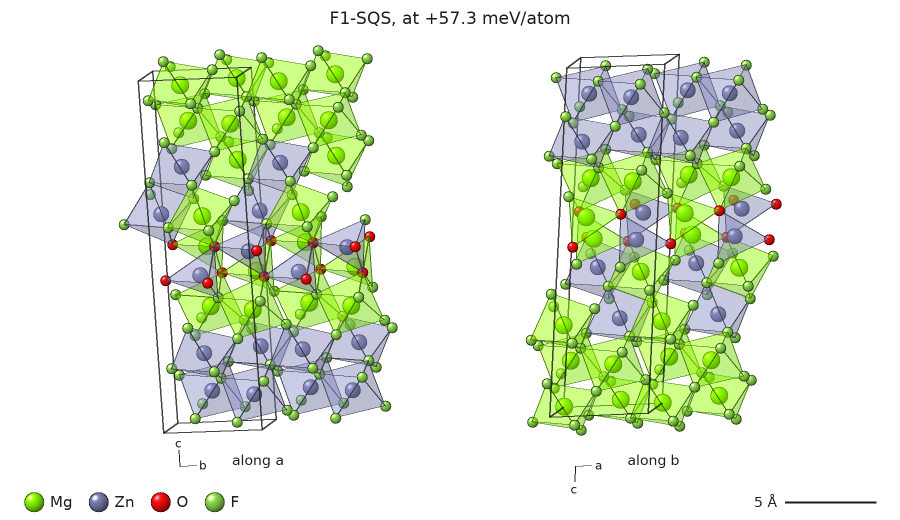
F1-SQS, at +57.3 meV/atom, seen along a (left) and along b (right), with its conventional cell outlined. Polyhedra are drawn round Mg and Zn.

## Framework F2

Framework F2 was taken from state S3. In its cell of 50 atoms, Mg and Zn share sites, which gives 43758 arrangements. With the shared sites taken as alike it has space group Cm, and 2 symmetry operations map the cell on itself. 788 distinct ones were relaxed. A lattice cluster expansion proposed most of them, by importance sampling, but every energy is the potential's own.

At 900 K, kT = 0.07756 eV. For F2, the 10 largest terms g exp(−ΔE/kT), with ΔE in eV for the cell of 50 atoms above its lowest ordering, and g the number of arrangements that an ordering stands for:
1 × exp(−0.0000/0.07756) = 1
2 × exp(−0.1890/0.07756) = 0.175
2 × exp(−0.1891/0.07756) = 0.1746
2 × exp(−0.1898/0.07756) = 0.1732
2 × exp(−0.1898/0.07756) = 0.1731
2 × exp(−0.1905/0.07756) = 0.1715
2 × exp(−0.1917/0.07756) = 0.1688
2 × exp(−0.1922/0.07756) = 0.1678
2 × exp(−0.1935/0.07756) = 0.1651
2 × exp(−0.1936/0.07756) = 0.1648
The other 778 orderings add 3.38.
Z = 5.914, so F = −kT ln Z = -0.1378 eV for the cell, or -2.76 meV/atom. The mean ΔE is 0.2274 eV, so S = ln Z + ⟨ΔE⟩/kT = 1.777 + 2.931 = 4.709 k for the cell, against ln 43758 = 10.687 k for a random arrangement.

The lowest ordering of F2:
Cm; a 38.640, b 3.099, c 4.677, α 90.0, β 90.7, γ 90.0
Mg 2a 0.050 0.500 0.352
Mg 2a 0.424 0.000 0.889
Mg 2a 0.108 0.000 0.859
Mg 2a 0.492 0.500 0.844
Mg 2a 0.366 0.500 0.383
Zn 2a 0.168 0.500 0.358
Zn 2a 0.253 0.500 0.303
Zn 2a 0.306 0.000 0.871
Zn 2a 0.221 0.000 0.800
O 2a 0.260 0.000 0.068
O 2a 0.214 0.500 0.563
F 2a 0.288 0.500 0.617
F 2a 0.186 0.000 0.107
F 2a 0.130 0.500 0.064
F 2a 0.014 0.500 0.051
F 2a 0.467 0.000 0.666
F 2a 0.403 0.500 0.680
F 2a 0.146 0.000 0.573
F 2a 0.072 0.000 0.155
F 2a 0.448 0.500 0.069
F 2a 0.345 0.000 0.585
F 2a 0.328 0.500 0.091
F 2a 0.086 0.500 0.654
F 2a 0.028 0.000 0.549
F 2a 0.388 0.000 0.180
Mg has 6 F at 1.96–2.01 Å; Zn has 4 or 6 O/F at 1.92–2.07 Å.
Volume 11.20 Å³/atom. Energy +2.3 meV/atom.

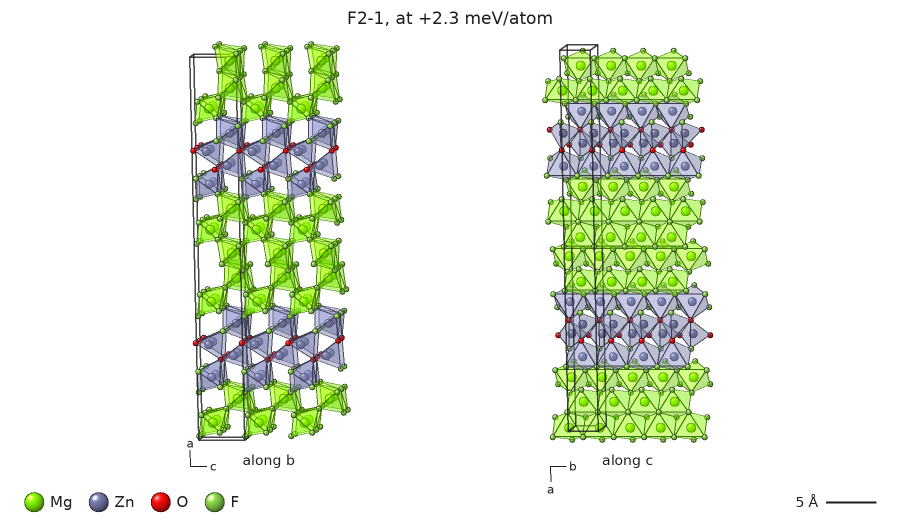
F2-1, at +2.3 meV/atom, seen along b (left) and along c (right), with its conventional cell outlined. Polyhedra are drawn round Mg and Zn.

The special quasirandom structure of F2, relaxed:
P1; a 5.611, b 5.615, c 19.455, α 93.3, β 91.8, γ 112.8
Mg 0.100 0.451 0.100
Mg 0.770 0.655 0.849
Mg 0.721 0.583 0.610
Mg 0.703 0.514 0.437
Mg 0.624 0.486 0.218
Mg 0.075 0.917 0.985
Mg 0.599 0.951 0.100
Mg 0.720 0.032 0.511
Mg 0.221 0.084 0.611
Mg 0.576 0.418 0.985
Zn 0.153 0.516 0.338
Zn 0.228 0.527 0.506
Zn 0.245 0.620 0.729
Zn 0.654 0.017 0.339
Zn 0.271 0.152 0.848
Zn 0.211 0.012 0.442
Zn 0.124 0.985 0.218
Zn 0.744 0.120 0.729
O 0.092 0.165 0.520
O 0.072 0.639 0.429
O 0.598 0.665 0.519
O 0.577 0.142 0.430
F 0.083 0.707 0.575
F 0.041 0.147 0.372
F 0.283 0.357 0.259
F 0.233 0.283 0.028
F 0.903 0.566 0.936
F 0.110 0.780 0.805
F 0.783 0.364 0.295
F 0.959 0.113 0.144
F 0.445 0.512 0.898
F 0.878 0.465 0.686
F 0.375 0.452 0.651
F 0.962 0.614 0.173
F 0.741 0.288 0.055
F 0.110 0.275 0.772
F 0.582 0.203 0.576
F 0.540 0.646 0.372
F 0.774 0.848 0.260
F 0.732 0.782 0.028
F 0.405 0.063 0.937
F 0.622 0.293 0.805
F 0.288 0.862 0.295
F 0.459 0.614 0.144
F 0.937 0.005 0.898
F 0.377 0.966 0.687
F 0.869 0.953 0.650
F 0.473 0.125 0.173
F 0.239 0.789 0.056
F 0.610 0.778 0.774
Mg has 4 or 6 O/F at 1.88–2.03 Å; Zn has 4 or 6 O/F at 1.92–2.08 Å.
Volume 11.27 Å³/atom. Energy +55.5 meV/atom.

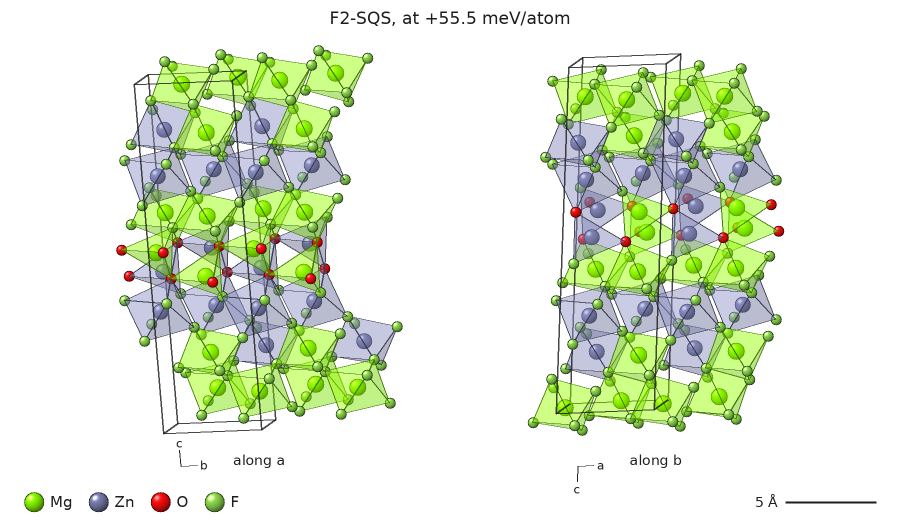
F2-SQS, at +55.5 meV/atom, seen along a (left) and along b (right), with its conventional cell outlined. Polyhedra are drawn round Mg and Zn.

## Framework F3

Framework F3 was taken from state S46. In its cell of 50 atoms, Mg and Zn share sites, which gives 43758 arrangements. With the shared sites taken as alike it has space group P1, and 1 symmetry operations map the cell on itself. 893 distinct ones were relaxed. A lattice cluster expansion proposed most of them, by importance sampling, but every energy is the potential's own.

At 900 K, kT = 0.07756 eV. For F3, the 10 largest terms g exp(−ΔE/kT), with ΔE in eV for the cell of 50 atoms above its lowest ordering, and g the number of arrangements that an ordering stands for:
1 × exp(−0.0000/0.07756) = 1
1 × exp(−0.1755/0.07756) = 0.1041
1 × exp(−0.1756/0.07756) = 0.1039
1 × exp(−0.1759/0.07756) = 0.1036
1 × exp(−0.1760/0.07756) = 0.1034
1 × exp(−0.1849/0.07756) = 0.09217
1 × exp(−0.1851/0.07756) = 0.09188
1 × exp(−0.1923/0.07756) = 0.08379
1 × exp(−0.1923/0.07756) = 0.08373
1 × exp(−0.1968/0.07756) = 0.07911
The other 883 orderings add 2.711.
Z = 4.557, so F = −kT ln Z = -0.1176 eV for the cell, or -2.35 meV/atom. The mean ΔE is 0.2143 eV, so S = ln Z + ⟨ΔE⟩/kT = 1.517 + 2.763 = 4.279 k for the cell, against ln 43758 = 10.687 k for a random arrangement.

The lowest ordering of F3:
P1; a 4.652, b 6.159, c 19.388, α 85.4, β 88.7, γ 90.0
Mg 0.766 0.239 0.104
Mg 0.787 0.799 0.870
Mg 0.253 0.960 0.222
Mg 0.276 0.019 0.987
Mg 0.300 0.079 0.752
Mg 0.766 0.740 0.104
Mg 0.786 0.299 0.869
Mg 0.253 0.460 0.221
Mg 0.276 0.519 0.987
Mg 0.300 0.577 0.752
Zn 0.748 0.185 0.342
Zn 0.805 0.129 0.508
Zn 0.258 0.863 0.614
Zn 0.309 0.905 0.442
Zn 0.748 0.674 0.342
Zn 0.805 0.649 0.508
Zn 0.296 0.401 0.460
Zn 0.818 0.358 0.634
O 0.060 0.885 0.525
O 0.536 0.163 0.434
O 0.003 0.383 0.533
O 0.536 0.652 0.434
F 0.543 0.118 0.589
F 0.987 0.921 0.379
F 0.047 0.200 0.265
F 0.076 0.257 0.033
F 0.478 0.780 0.941
F 0.092 0.817 0.798
F 0.531 0.941 0.299
F 0.960 0.978 0.150
F 0.980 0.038 0.915
F 0.049 0.101 0.670
F 0.543 0.620 0.589
F 0.460 0.220 0.177
F 0.572 0.001 0.059
F 0.473 0.840 0.705
F 0.477 0.281 0.941
F 0.005 0.420 0.382
F 0.047 0.698 0.265
F 0.075 0.758 0.033
F 0.591 0.059 0.825
F 0.090 0.317 0.796
F 0.541 0.442 0.296
F 0.960 0.478 0.149
F 0.980 0.536 0.915
F 0.049 0.597 0.670
F 0.523 0.339 0.710
F 0.460 0.722 0.177
F 0.571 0.501 0.059
F 0.591 0.561 0.825
Mg has 6 F at 1.96–2.02 Å; Zn has 4 or 6 O/F at 1.90–2.20 Å.
Volume 11.07 Å³/atom. Energy +5.7 meV/atom.

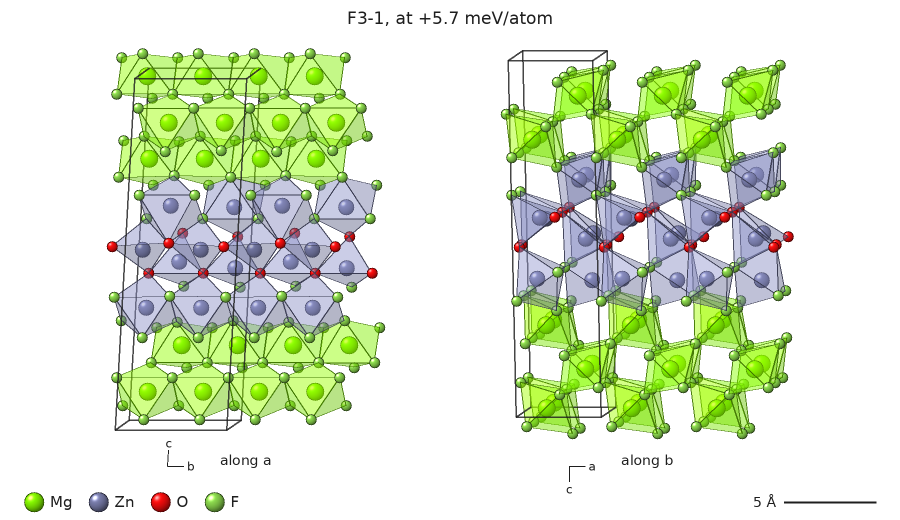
F3-1, at +5.7 meV/atom, seen along a (left) and along b (right), with its conventional cell outlined. Polyhedra are drawn round Mg and Zn.

The special quasirandom structure of F3, relaxed:
P1; a 4.658, b 6.198, c 19.433, α 94.7, β 91.5, γ 90.1
Mg 0.207 0.202 0.867
Mg 0.741 0.134 0.616
Mg 0.691 0.920 0.751
Mg 0.249 0.326 0.345
Mg 0.207 0.700 0.866
Mg 0.216 0.348 0.513
Mg 0.720 0.598 0.456
Mg 0.745 0.541 0.225
Mg 0.720 0.481 0.984
Mg 0.692 0.422 0.750
Zn 0.260 0.819 0.345
Zn 0.232 0.760 0.105
Zn 0.204 0.871 0.509
Zn 0.698 0.100 0.444
Zn 0.747 0.043 0.226
Zn 0.720 0.981 0.984
Zn 0.231 0.263 0.105
Zn 0.165 0.646 0.632
O 0.955 0.114 0.525
O 0.476 0.838 0.434
O 0.014 0.613 0.533
O 0.472 0.351 0.436
F 0.472 0.888 0.588
F 0.019 0.088 0.379
F 0.957 0.796 0.270
F 0.922 0.738 0.031
F 0.513 0.224 0.939
F 0.900 0.183 0.796
F 0.464 0.069 0.303
F 0.034 0.023 0.151
F 0.018 0.961 0.912
F 0.948 0.905 0.669
F 0.472 0.361 0.588
F 0.537 0.777 0.181
F 0.428 0.000 0.059
F 0.524 0.158 0.703
F 0.514 0.714 0.938
F 0.004 0.572 0.385
F 0.961 0.310 0.268
F 0.923 0.248 0.030
F 0.402 0.940 0.822
F 0.901 0.682 0.793
F 0.460 0.554 0.301
F 0.030 0.524 0.151
F 0.013 0.464 0.912
F 0.948 0.398 0.668
F 0.469 0.660 0.707
F 0.538 0.285 0.180
F 0.432 0.500 0.058
F 0.400 0.439 0.821
Mg has 4 or 6 O/F at 1.86–2.08 Å; Zn has 4 to 6 O/F at 1.89–2.30 Å (uncounted ones from 2.39).
Volume 11.18 Å³/atom. Energy +61.5 meV/atom.

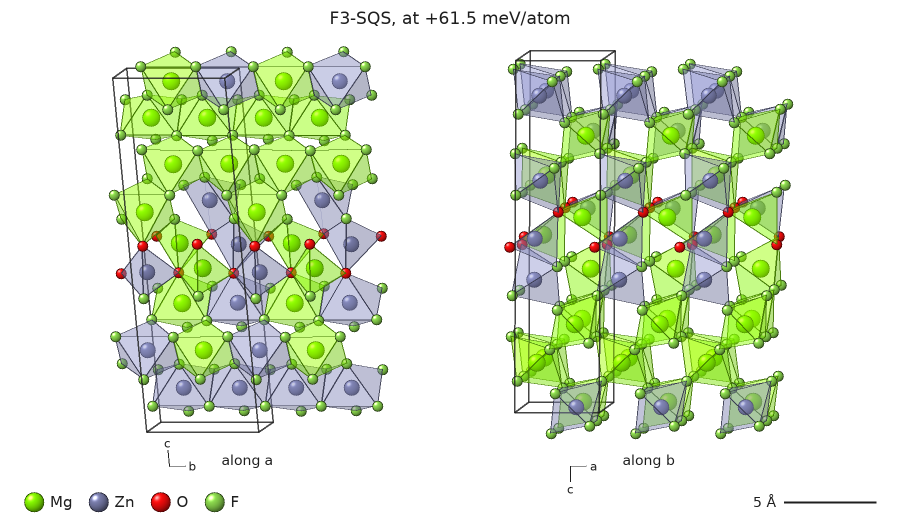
F3-SQS, at +61.5 meV/atom, seen along a (left) and along b (right), with its conventional cell outlined. Polyhedra are drawn round Mg and Zn.

## Competing phases

110 phases of these elements were relaxed in the same potential. They are known or predicted structures, some with an element swapped. The lowest mixture of them with the composition Mg5Zn4O2F14, by shares of the atoms, with formation energies in eV per atom:
0.6000 of MgF2 (P42/mnm), -3.8639
0.2400 of ZnF2 (P42/mnm), -2.6304
0.1600 of ZnO (P63mc), -1.7722
The mixture's formation energy is -3.2332 and that of the lowest state of Mg5Zn4O2F14 is -3.2040 eV per atom, so the crystal lies 29.2 meV/atom above the mixture at 0 K, without zero-point energy. At 0 K in this potential, Mg5Zn4O2F14 is unstable against decomposition into MgF2, ZnF2 and ZnO. A competing phase that the list lacks would raise that height.

Other phases, with the space group that each started in, its formation energy in eV per atom and its height in meV per atom above that mixture's plane, which isn't unique, as the mixture has fewer phases than elements:
Zn (P63/mmc) 0.000, 0
MgZn2F6 (P42/mnm) -3.040, +2
ZnF2 (Pbcn) -2.628, +3
Zn (R-3m) 0.007, +7
MgZnF4 (Pnc2) -3.240, +8
MgF2 (Pbcn) -3.856, +8
ZnO (F-43m) -1.757, +15
Zn (Fm-3m) 0.026, +26
ZnO (P42/mnm) -1.739, +33
Zn4OF6 (P42/nmc) -2.420, +54
ZnO (P63/mmc) -1.716, +56
MgF2 (Pa-3) -3.802, +62
MgZn7O8 (P3m1) -1.923, +80
MgZn4O5 (P3m1) -2.012, +130
MgZn3O4 (Cm) -2.074, +161
MgZn2O3 (Cc) -2.155, +234
MgZn2O3 (P-3m1) -2.149, +240
MgZn13 (Fm-3c) 0.025, +289
MgZn12 (I4/mmm) 0.012, +297
MgZnO2 (R-3m) -2.385, +313
MgZnO2 (P3m1) -2.373, +325
Mg2ZnO3 (P-3m1) -2.621, +385
Mg2Zn17 (R-3m) 0.007, +396
MgZn8 (I4/mmm) 0.004, +415
Mg3ZnO4 (Pm-3m) -2.740, +420
Mg3ZnO4 (Cmmm) -2.740, +420
Mg3ZnO4 (P4/mmm) -2.739, +421
Mg2ZnO3 (Cmc21) -2.575, +431
Mg4ZnO5 (C2/m) -2.811, +441
Mg5ZnO6 (C2/m) -2.859, +455
Mg10ZnO11 (P-1) -2.966, +488
Mg15ZnO16 (P4/mmm) -3.006, +501
Mg2Zn11 (Pm-3) -0.056, +514
Mg31ZnO32 (Pm-3m) -3.050, +515
MgO (Fm-3m) -3.095, +528
MgO (P63/mmc) -3.048, +574
MgO (P63/mmc) -3.026, +597
MgO (R-3m) -3.025, +598
MgZn5 (P-62m) -0.019, +598
MgZn5 (C2/m) -0.018, +598
MgZn5 (Pnma) -0.001, +616
MgZn5 (P6/mmm) 0.004, +621
Mg3Zn11 (Immm) -0.030, +763
Mg2Zn7 (R-3m) -0.044, +779
MgZn3 (C2/m) -0.065, +860
MgZn3 (P63/mmc) -0.053, +872
ZnOF2 (C2/m) -1.875, +984
Mg2Zn5 (Ibam) -0.055, +1002
MgZn2 (P63/mmc) -0.120, +1113
MgZn2 (Fd-3m) -0.109, +1124
MgZn2 (Imma) -0.077, +1156
Mg4Zn7 (C2/m) -0.114, +1231
Zn2O2F5 (Cmmm) -1.647, +1332
Mg2Zn3 (Cmce) -0.066, +1414
Mg21Zn25 (R-3c) -0.102, +1588
Mg5Zn6 (Cmmm) -0.080, +1602
MgO2 (Pa-3) -1.981, +1616
Mg6Zn7 (R-3m) -0.083, +1625
MgZn (Fd-3m) -0.093, +1757
MgZn (Cmcm) -0.087, +1764
MgZn (R-3m) -0.061, +1789
MgZn (P63/mmc) -0.058, +1792
Mg6Zn5 (C2/m) -0.040, +1979
Mg5Zn4 (C2/m) -0.017, +2038
Mg4Zn3 (P6/mmm) -0.053, +2062
Mg7Zn5 (C2/m) -0.029, +2130
Mg3Zn2 (P42/mnm) -0.076, +2144
Mg3Zn2 (Immm) -0.044, +2176
Mg5Zn3 (P63/mcm) -0.056, +2257
Mg5Zn3 (I4/mcm) -0.042, +2271
Mg2Zn (I4/mcm) -0.063, +2404
Mg2Zn (Pnma) -0.051, +2416
Mg2Zn (I4/mmm) -0.033, +2434
Mg2Zn (Cmcm) -0.028, +2439
Mg7Zn3 (C2/m) -0.027, +2563
Mg5Zn2 (C2/c) -0.028, +2615
Mg3Zn (Cmcm) -0.045, +2731
Mg3Zn (P63/mmc) -0.022, +2754
Mg3Zn (R32) -0.007, +2768
Mg3Zn (Pm-3m) -0.003, +2772
Mg7Zn2 (P-3m1) 0.006, +2884
Mg4Zn (I4/m) -0.004, +2957
Mg5Zn (P-62m) 0.004, +3088
Mg5Zn (Cm) 0.006, +3090
Mg5Zn (Amm2) 0.006, +3090
Mg5Zn (R32) 0.007, +3090
Mg7Zn (P-6m2) 0.005, +3244
Mg8Zn (I4/mmm) 0.014, +3304
Mg15Zn (P-6m2) 0.003, +3473
O2 (C2/m) -0.001, +3544
O2 (P41212) 0.000, +3544
Mg (P63/mmc) 0.000, +3701
Mg (P63/mmc) 0.007, +3708
Mg (Im-3m) 0.030, +3730
Mg (I4/mmm) 0.030, +3730
O2F (P1) 0.054, +3732
OF (P1) 0.047, +3792
OF2 (Pnma) 0.077, +3888
OF3 (P1) 0.060, +3905
F2 (C2/c) 0.000, +3946
F2 (Cmce) 0.001, +3946
F2 (C2/m) 0.002, +3948

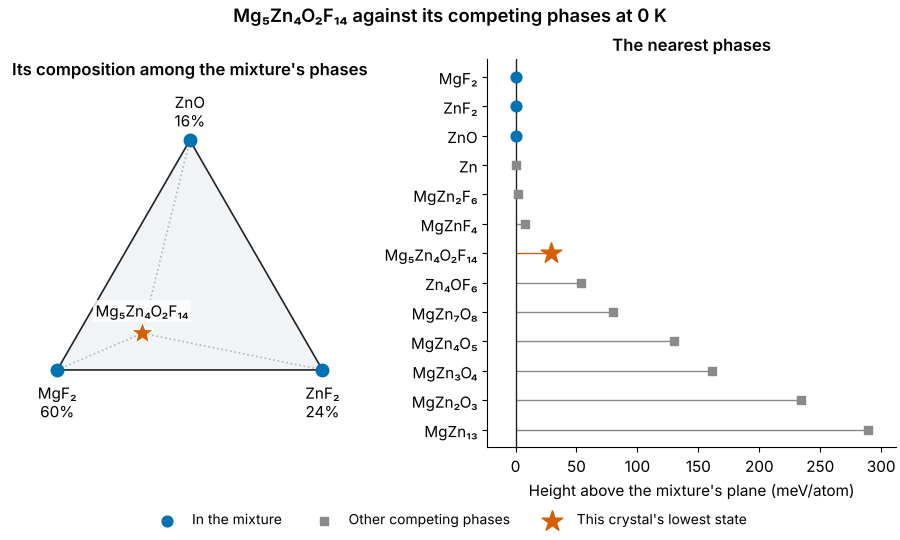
At 0 K the lowest state of Mg5Zn4O2F14 lies 29.2 meV/atom above the lowest mixture of the competing phases that were tried, which by shares of the atoms is 60% MgF2, 24% ZnF2 and 16% ZnO. On the right, the lowest form of each nearby phase is set against a plane through the mixture's energies. With fewer phases than elements that plane isn't unique, so the other phases' heights depend on its choice.

## The polymorphs against temperature

A polymorph is one ordered structure, or one framework with all its orderings, and states of nearly the same structure count as one. Its free energy is its static energy, with the free energy of its own orderings if it has any, plus harmonic vibrations, which for a framework are interpolated between those of up to three orderings. The symmetry copies of a framework's lowest ordering don't count as entropy in it, though some may remain where its symmetry wasn't found. Polymorphs don't mix: at each temperature the crystal takes the one of lowest free energy. The harmonic estimate flatters floppy frameworks, above all when hot, and knows nothing of melting. Orderings are worked out for only a few frameworks at most, so any other polymorph has no entropy of mixing, and its free energy is an upper bound.

The polymorphs in order of free energy at 300 K, with the space group (at a tolerance of its own, so it can differ from the other tables') and the volume in Å³/atom of the lowest state, and the energy in meV per atom above the products: static, and then the free energy at 100, 300, 600 and 900 K:
F1, Cm, 11.19: +29.2; +28.8, +28.5, +27.3, +24.7 (orderings of one framework)
F2, Cm, 11.20: +31.5; +31.2, +30.9, +29.5, +26.6 (orderings of one framework)
F3, P1, 11.07: +34.9; +34.2, +33.6, +31.9, +29.0 (orderings of one framework)
S87, P1, 11.22: +37.1; +36.3, +35.5, +34.0, +32.5
S100, P1, 11.11: +37.4; +36.8, +36.3, +35.3, +34.2
S275, Pm, 11.24: +40.8; +39.5, +37.8, +35.0, +32.1
S278, P1, 11.11: +41.5; +40.7, +40.1, +39.0, +37.8
S282, Cm, 11.15: +41.6; +41.0, +40.5, +39.4, +38.4
S343, Pm, 11.19: +45.8; +44.6, +43.1, +40.7, +38.3
S349, Cm, 11.25: +46.7; +45.2, +43.3, +40.1, +36.8
S348, Cm, 11.25: +46.7; +45.2, +43.3, +40.2, +37.0
S336, P1, 11.11: +45.1; +44.5, +44.0, +43.0, +41.9 (vibrations borrowed from the most alike state)
S335, P1, 11.18: +45.1; +44.6, +44.3, +43.7, +43.1 (vibrations borrowed from the most alike state)
S382, P1, 11.27: +48.6; +47.2, +45.6, +42.7, +39.9 (vibrations borrowed from the most alike state)
S674, Cm, 11.68: +60.7; +60.2, +59.9, +59.3, +58.7 (vibrations borrowed from the most alike state)

Would Mg5Zn4O2F14 split into other compounds? At each temperature in K, its lowest polymorph, that polymorph's free energy in meV per atom above the products', so that it splits where this is positive, and the reaction:
0 (static): S1, +29.2; Mg5Zn4O2F14 → 5 MgF2 + 2 ZnF2 + 2 ZnO
100: F1, +28.8; Mg5Zn4O2F14 → 5 MgF2 + 2 ZnF2 + 2 ZnO
200: F1, +28.7; Mg5Zn4O2F14 → 5 MgF2 + 2 ZnF2 + 2 ZnO
300: F1, +28.5; Mg5Zn4O2F14 → 5 MgF2 + 2 ZnF2 + 2 ZnO
450: F1, +28.1; Mg5Zn4O2F14 → 5 MgF2 + 2 ZnF2 + 2 ZnO
600: F1, +27.3; Mg5Zn4O2F14 → 5 MgF2 + 2 ZnF2 + 2 ZnO
750: F1, +26.1; Mg5Zn4O2F14 → 5 MgF2 + 2 ZnF2 + 2 ZnO
900: F1, +24.7; Mg5Zn4O2F14 → 5 MgF2 + 2 ZnF2 + 2 ZnO

In this potential, at 100, 200, 300, 450, 600, 750 and 900 K Mg5Zn4O2F14 is unstable, and would split into MgF2, ZnF2 and ZnO. The products are the lowest mixture of the competing phases at each temperature, as ordered harmonic solids or ideal gases at 1 bar. There are no liquids, so a temperature at which a gas appears is rough. They form no solid solutions, which flatters a hot crystal. Nothing here says how fast it would split.

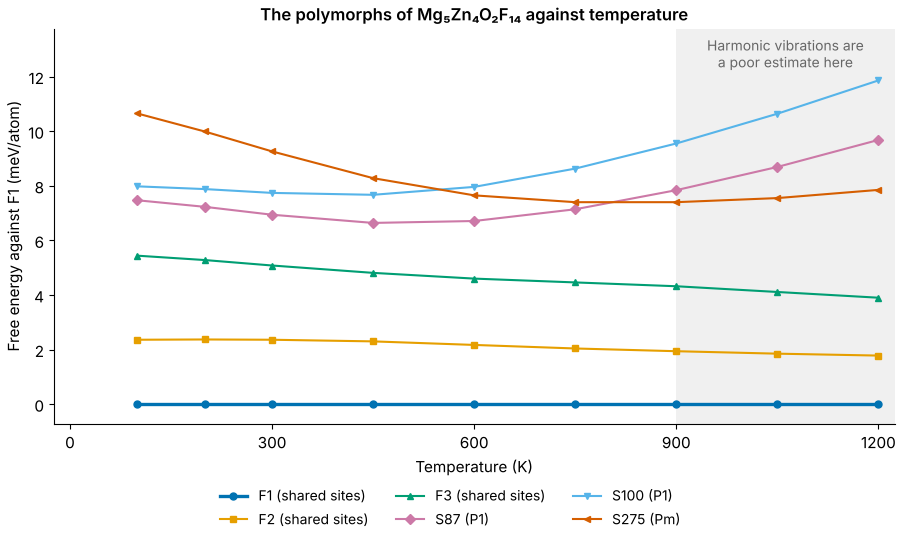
The free energies of the 6 polymorphs that come nearest to the lowest at some temperature up to 900 K, each with harmonic vibrations and any orderings of its own. The lowest is F1 from 100 to 900 K. The next is F2 at 300 K, 2.4 meV/atom higher, and F2 at 900 K, 1.9 meV/atom higher.

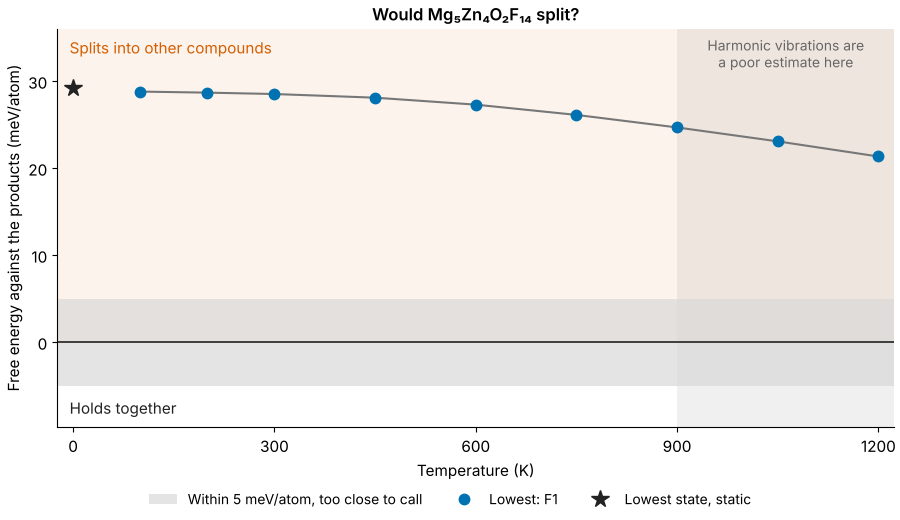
The free energy of the lowest polymorph against the lowest products at each temperature, in the learned potential with harmonic vibrations on both sides. It lies at +28.5 meV/atom at 300 K and +24.7 at 900 K. The products are MgF2, ZnF2 and ZnO at 300 K, and the same at 900 K. They form no solid solutions, and nothing is allowed to melt.
